# Photoelasticity: Rb3Li2Tl2Ag2Sb9O27, polymorph F1

The nominal charges in Rb3Li2Tl2Ag2Sb9O27 are Rb +1, Li +1, Tl +1, Ag +1, Sb +5 and O -2.

## Ordering F1-1 (P1)

It stands for 78% of the polymorph at 300 K. Its modes are its own, so what follows isn't averaged with other orderings.

The modes are from r²SCAN+rVV10, and the response to a field from r²SCAN, in our DFT code.

A strain changes the refractive indices. The photoelastic tensor p is the slope of the inverse of ε∞ against the strain.

The relaxed cell was strained in each of the six ways, in both senses, with the atoms held at their fractional places. The stress in GPa, positive in tension, and the forces in eV/Å are from r²SCAN+rVV10 on a mesh of 5×5×4 k-points. ε∞ is from r²SCAN on a mesh of 4×4×3. That was only the starting mesh: at a gap of 1.66 eV our DFT code was left to choose the final one, which needn't settle ε∞ itself, and a finer start needn't end on a finer mesh. Shears are engineering strains, and tensors are listed as xx, yy, zz, yz, xz and xy. Our DFT code returned:

```
strain xx +1%
stress 2.3054 0.9555 0.7264 0.0458 -0.0910 -0.0359
ε∞ 3.858394 4.030555 3.922020 0.080630 -0.198186 0.043302
Li1 0.07185 -0.01265 -0.00773
Li2 -0.06717 -0.00421 0.01329
O1 0.17322 -0.02262 0.02900
O2 -0.16389 0.07077 -0.01470
O3 0.06823 0.05889 -0.01138
O4 0.19498 -0.03939 0.01115
O5 -0.18116 0.03700 -0.01222
O6 0.07817 0.05758 -0.00951
O7 0.20316 -0.03544 -0.01006
O8 -0.17235 0.02236 -0.01490
O9 0.02110 0.07039 0.00245
O10 0.22629 -0.02704 0.00292
O11 -0.23446 0.03464 -0.01374
O12 0.03858 0.05646 -0.02757
O13 0.16370 -0.03403 -0.00279
O14 -0.20568 0.02049 -0.01340
O15 -0.03686 -0.06185 0.02824
O16 0.11145 -0.03215 0.01454
O17 -0.16866 0.04484 -0.01796
O18 -0.04291 -0.07647 0.02014
O19 0.13332 -0.07564 0.03096
O20 -0.10261 0.02799 -0.01475
O21 -0.08418 -0.07457 0.01539
O22 0.17124 -0.05061 0.03605
O23 -0.11172 0.03927 -0.00727
O24 -0.01774 -0.04960 -0.01182
O25 0.15583 -0.06068 0.02170
O26 -0.18571 0.05370 -0.03225
O27 -0.00910 0.00363 -0.00888
Rb1 -0.01796 0.00656 0.00768
Rb2 -0.00365 0.00643 0.00970
Rb3 -0.00983 0.00384 -0.01948
Ag1 0.00755 0.00501 0.00772
Ag2 -0.00030 0.00259 0.00714
Sb1 0.00070 -0.02934 -0.01943
Sb2 -0.03223 0.02068 0.02874
Sb3 0.03086 0.00160 -0.01322
Sb4 -0.02284 0.02945 0.03397
Sb5 0.04438 0.04876 0.01956
Sb6 -0.00512 0.01005 0.00886
Sb7 -0.02632 0.02397 -0.00513
Sb8 0.00303 -0.01884 -0.03089
Sb9 0.01359 -0.05644 -0.01018
Tl1 -0.03375 0.01560 -0.02382
Tl2 0.02497 -0.01100 0.00384

strain xx -1%
stress -2.4997 -1.0535 -0.7779 -0.0535 0.1173 0.0643
ε∞ 3.822980 3.998882 3.900390 0.086197 -0.183025 0.035833
Li1 -0.07209 0.01111 0.01323
Li2 0.06847 0.00548 -0.01842
O1 -0.18641 0.03117 -0.02619
O2 0.17625 -0.08152 0.01295
O3 -0.07314 -0.06296 0.01143
O4 -0.21010 0.04900 -0.00883
O5 0.19644 -0.04557 0.01014
O6 -0.08433 -0.06312 0.00622
O7 -0.21912 0.04301 0.01156
O8 0.18658 -0.03038 0.01258
O9 -0.02535 -0.07398 -0.00297
O10 -0.24486 0.03381 -0.00053
O11 0.25149 -0.04298 0.01248
O12 -0.03997 -0.06115 0.02791
O13 -0.17660 0.04213 0.00500
O14 0.21899 -0.02897 0.01276
O15 0.03888 0.06638 -0.02893
O16 -0.11998 0.03872 -0.01495
O17 0.18065 -0.05248 0.01510
O18 0.04511 0.08366 -0.02126
O19 -0.14254 0.08464 -0.03087
O20 0.11080 -0.03398 0.01276
O21 0.08960 0.08053 -0.01628
O22 -0.18306 0.05763 -0.03546
O23 0.12030 -0.04635 0.00491
O24 0.02086 0.05264 0.01343
O25 -0.16552 0.06986 -0.01814
O26 0.20103 -0.06094 0.03141
O27 0.01090 -0.00414 0.01140
Rb1 0.02021 -0.00680 -0.00919
Rb2 0.00424 -0.00720 -0.00870
Rb3 0.00973 -0.00470 0.02127
Ag1 -0.00761 -0.00571 -0.00767
Ag2 -0.00002 -0.00228 -0.00734
Sb1 -0.00409 0.03079 0.01790
Sb2 0.03219 -0.02223 -0.03152
Sb3 -0.03559 -0.00039 0.01672
Sb4 0.02940 -0.03096 -0.03701
Sb5 -0.04262 -0.05242 -0.01995
Sb6 0.00782 -0.01159 -0.00819
Sb7 0.02764 -0.02555 0.00553
Sb8 -0.00616 0.02082 0.03314
Sb9 -0.01824 0.06273 0.00930
Tl1 0.03692 -0.01712 0.02769
Tl2 -0.02708 0.01132 -0.00445

strain yy +1%
stress 0.9540 2.6377 0.8047 -0.2300 -0.1982 0.3091
ε∞ 3.854398 4.060469 3.923502 0.083769 -0.197847 0.049585
Li1 0.03615 -0.03206 0.02689
Li2 -0.03833 0.04465 -0.02617
O1 0.01685 -0.03237 0.00228
O2 -0.05098 0.04456 -0.02436
O3 0.01613 -0.07263 0.05522
O4 0.01022 0.00904 0.00486
O5 -0.01552 0.00352 -0.02078
O6 0.01467 -0.07578 0.04014
O7 0.03795 -0.00114 0.02178
O8 -0.00547 -0.01012 -0.00782
O9 0.02861 0.00314 0.02992
O10 0.03567 0.00822 0.01008
O11 -0.03843 -0.01192 -0.00603
O12 0.00644 -0.04605 0.01676
O13 0.04379 -0.01173 0.02813
O14 -0.04916 0.01350 -0.01131
O15 -0.02916 0.01266 -0.01971
O16 0.03821 -0.05580 0.00776
O17 -0.02957 0.06385 0.00301
O18 0.00208 0.09617 -0.05426
O19 0.05276 -0.10109 0.00034
O20 -0.03247 0.07667 -0.01141
O21 -0.01723 0.06623 -0.04956
O22 0.04152 -0.10011 0.00594
O23 -0.03705 0.07611 0.00514
O24 -0.02678 0.00130 -0.04082
O25 0.02416 -0.08902 -0.00431
O26 -0.03019 0.09035 -0.01460
O27 -0.00632 -0.00491 -0.00887
Rb1 -0.00472 0.01763 0.00031
Rb2 -0.00629 -0.00346 0.00306
Rb3 0.00025 -0.02347 -0.00791
Ag1 0.01214 0.01171 0.01404
Ag2 0.00005 0.00220 0.01201
Sb1 -0.02212 0.01501 -0.00551
Sb2 -0.01824 -0.04035 0.01739
Sb3 -0.02889 0.00645 0.01897
Sb4 0.03618 -0.00741 -0.02965
Sb5 0.06292 0.01467 -0.00427
Sb6 -0.01966 -0.02245 0.01658
Sb7 -0.01288 0.00245 -0.00437
Sb8 -0.00551 0.02836 0.00347
Sb9 0.00182 0.04142 0.02917
Tl1 -0.01954 -0.01222 -0.02580
Tl2 0.02590 0.00420 0.00424

strain yy -1%
stress -1.0549 -2.8275 -0.8688 0.2761 0.2211 -0.3472
ε∞ 3.827908 3.970788 3.899723 0.082731 -0.183480 0.030152
Li1 -0.03309 0.03187 -0.02424
Li2 0.03709 -0.04627 0.02400
O1 -0.01801 0.03366 -0.00205
O2 0.05581 -0.04769 0.02651
O3 -0.01687 0.08293 -0.06269
O4 -0.01179 -0.01100 -0.00615
O5 0.01883 -0.00373 0.02343
O6 -0.01711 0.08353 -0.05103
O7 -0.04225 -0.00050 -0.02509
O8 0.00854 0.01087 0.00874
O9 -0.03428 0.00466 -0.03587
O10 -0.03935 -0.00944 -0.01132
O11 0.04224 0.01289 0.00738
O12 -0.00738 0.05379 -0.02318
O13 -0.04774 0.01329 -0.02860
O14 0.05385 -0.01505 0.01306
O15 0.03248 -0.01462 0.02428
O16 -0.04275 0.05999 -0.00704
O17 0.03224 -0.06849 -0.00490
O18 -0.00137 -0.10738 0.06308
O19 -0.05944 0.10932 -0.00021
O20 0.03648 -0.08245 0.00973
O21 0.01941 -0.07459 0.05735
O22 -0.04528 0.10742 -0.00576
O23 0.04320 -0.08321 -0.00759
O24 0.03062 -0.00801 0.04746
O25 -0.02751 0.09466 0.00590
O26 0.03394 -0.09534 0.01508
O27 0.00809 0.00500 0.01322
Rb1 0.00571 -0.01971 -0.00037
Rb2 0.00680 0.00406 -0.00209
Rb3 -0.00129 0.02545 0.00812
Ag1 -0.01311 -0.01216 -0.01441
Ag2 -0.00034 -0.00099 -0.01278
Sb1 0.02220 -0.01722 0.00411
Sb2 0.01732 0.04408 -0.02134
Sb3 0.02950 -0.00606 -0.01925
Sb4 -0.03849 0.00612 0.03161
Sb5 -0.06733 -0.01497 0.00379
Sb6 0.02193 0.02416 -0.01635
Sb7 0.01310 -0.00234 0.00460
Sb8 0.00440 -0.03034 -0.00236
Sb9 -0.00206 -0.04570 -0.03105
Tl1 0.02053 0.01409 0.02851
Tl2 -0.02747 -0.00461 -0.00424

strain zz +1%
stress 0.7274 0.7967 2.6040 0.3263 -0.1318 -0.1648
ε∞ 3.866375 4.043030 3.943059 0.083122 -0.199845 0.043371
Li1 0.01353 0.00643 0.08481
Li2 -0.01428 0.00738 -0.06236
O1 0.03651 0.00891 0.19569
O2 -0.05247 -0.02410 -0.18789
O3 -0.03208 -0.02853 0.00796
O4 0.04511 0.02756 0.18221
O5 -0.05605 -0.04143 -0.16581
O6 -0.01599 -0.04256 -0.02521
O7 0.06986 0.01473 0.16233
O8 -0.05703 -0.04021 -0.13209
O9 -0.00721 -0.01975 0.02470
O10 0.07168 0.03172 0.12157
O11 -0.07231 -0.02952 -0.15880
O12 -0.00493 -0.02221 0.01988
O13 0.06017 0.02310 0.14279
O14 -0.05862 0.02014 -0.15997
O15 0.01704 0.02546 -0.02147
O16 0.04591 0.01851 0.20711
O17 -0.04324 -0.00708 -0.22575
O18 0.00681 0.02330 -0.02769
O19 0.03611 0.00355 0.22288
O20 -0.02999 0.01950 -0.21070
O21 0.01425 0.04431 -0.04207
O22 0.03463 -0.02372 0.17762
O23 -0.04115 0.00305 -0.19592
O24 0.02632 0.01274 -0.02027
O25 0.04261 -0.02135 0.18827
O26 -0.04403 0.01046 -0.17673
O27 0.00889 0.01173 0.04879
Rb1 0.00966 -0.00862 0.01569
Rb2 0.00303 0.00196 0.00906
Rb3 0.00172 0.00819 0.00038
Ag1 -0.00700 0.00590 0.00447
Ag2 -0.01411 0.00798 0.01399
Sb1 -0.00550 -0.00511 0.02370
Sb2 0.02001 0.01955 -0.03854
Sb3 0.00154 -0.02182 -0.01847
Sb4 0.00346 0.03302 0.02756
Sb5 -0.02783 -0.04204 -0.02000
Sb6 0.01257 -0.00476 -0.02208
Sb7 -0.00198 -0.00239 0.03092
Sb8 -0.01254 0.00353 0.01388
Sb9 -0.00020 -0.00106 0.00501
Tl1 0.00443 -0.00107 -0.00913
Tl2 0.01270 -0.00535 -0.01034

strain zz -1%
stress -0.7768 -0.8775 -2.8833 -0.3736 0.1168 0.1649
ε∞ 3.815611 3.986688 3.880065 0.083408 -0.181175 0.036006
Li1 -0.00941 -0.01006 -0.08908
Li2 0.01251 -0.00578 0.06634
O1 -0.04020 -0.01353 -0.22049
O2 0.05709 0.03047 0.21341
O3 0.03251 0.02960 -0.00690
O4 -0.04895 -0.03437 -0.20488
O5 0.06181 0.04903 0.18668
O6 0.01418 0.04530 0.02641
O7 -0.07434 -0.02098 -0.18731
O8 0.06254 0.04746 0.15023
O9 0.00414 0.02302 -0.02423
O10 -0.07820 -0.03819 -0.14077
O11 0.07865 0.03559 0.18120
O12 0.00341 0.02236 -0.02139
O13 -0.06490 -0.02794 -0.16486
O14 0.06157 -0.01914 0.18604
O15 -0.01585 -0.02520 0.02362
O16 -0.05001 -0.02342 -0.23685
O17 0.04568 0.01174 0.25554
O18 -0.00477 -0.02353 0.02904
O19 -0.03853 -0.00808 -0.25347
O20 0.03270 -0.01676 0.23991
O21 -0.01321 -0.04595 0.04206
O22 -0.03822 0.02087 -0.20220
O23 0.04599 -0.00148 0.22442
O24 -0.02579 -0.01462 0.01989
O25 -0.04779 0.01976 -0.21464
O26 0.05046 -0.00696 0.20172
O27 -0.00937 -0.01433 -0.05294
Rb1 -0.01063 0.00911 -0.01722
Rb2 -0.00299 -0.00217 -0.00862
Rb3 -0.00226 -0.00920 -0.00062
Ag1 0.00675 -0.00568 -0.00525
Ag2 0.01505 -0.00818 -0.01545
Sb1 0.00487 0.00699 -0.03372
Sb2 -0.02306 -0.02008 0.03995
Sb3 -0.00194 0.02304 0.02139
Sb4 -0.00248 -0.03652 -0.02458
Sb5 0.02900 0.04235 0.02648
Sb6 -0.01311 0.00319 0.02653
Sb7 0.00318 0.00331 -0.03569
Sb8 0.01246 -0.00255 -0.01455
Sb9 0.00030 0.00451 -0.00733
Tl1 -0.00362 0.00051 0.01200
Tl2 -0.01521 0.00651 0.01016

strain yz +2%
stress 0.0590 -0.5475 0.6321 2.1040 -0.2015 -0.6365
ε∞ 3.862991 4.044287 3.936673 0.098460 -0.189571 0.032420
Li1 0.01766 0.04244 0.00327
Li2 -0.03477 -0.05158 0.02830
O1 0.05015 0.07023 0.03630
O2 -0.05341 -0.07088 -0.03662
O3 0.04226 0.16077 -0.07104
O4 0.06959 0.06596 0.07897
O5 -0.07085 -0.08606 -0.08537
O6 0.01523 0.10903 -0.10663
O7 0.01418 0.08209 0.03726
O8 -0.05940 -0.09147 -0.09005
O9 -0.00176 0.12001 -0.04625
O10 0.04572 0.05055 0.05903
O11 -0.06338 -0.05555 -0.08163
O12 -0.00263 0.07195 -0.04043
O13 0.04455 0.08033 0.02868
O14 -0.01493 -0.08043 0.00145
O15 -0.00795 -0.06698 0.04454
O16 0.02627 0.05286 0.03554
O17 -0.02263 -0.04932 -0.01757
O18 -0.04952 -0.17635 0.05921
O19 0.03295 0.04794 0.01521
O20 -0.00575 -0.06778 0.01571
O21 -0.03109 -0.15837 0.09422
O22 0.03977 0.05193 -0.03188
O23 -0.02584 -0.02758 0.01951
O24 -0.00162 -0.12365 0.03784
O25 0.03579 0.04986 -0.01400
O26 -0.06367 -0.05474 0.02921
O27 0.01479 0.00865 0.04280
Rb1 0.02267 0.00426 -0.01289
Rb2 -0.00289 0.00027 0.00125
Rb3 0.00438 -0.00595 0.02296
Ag1 -0.01296 0.00754 -0.00159
Ag2 -0.00682 0.02185 0.00790
Sb1 0.01415 -0.06185 -0.03820
Sb2 -0.01897 0.06715 0.05502
Sb3 0.03608 0.04985 -0.03354
Sb4 -0.02045 0.01064 0.09091
Sb5 0.00324 0.03922 -0.06235
Sb6 0.00028 0.02179 -0.00150
Sb7 -0.03333 -0.02389 -0.01529
Sb8 0.01356 -0.03872 -0.01645
Sb9 0.04360 0.03021 -0.03479
Tl1 0.02111 -0.00620 0.03019
Tl2 -0.00339 -0.02003 -0.03724

strain yz -2%
stress -0.1395 0.4637 -0.7652 -2.1084 0.2193 0.6124
ε∞ 3.822568 3.989790 3.889618 0.068014 -0.190659 0.047441
Li1 -0.01415 -0.04439 -0.00458
Li2 0.03375 0.05309 -0.02801
O1 -0.05102 -0.07489 -0.04635
O2 0.05759 0.07549 0.04388
O3 -0.03924 -0.14424 0.06483
O4 -0.07129 -0.07659 -0.09298
O5 0.07417 0.09263 0.09647
O6 -0.01238 -0.09096 0.09766
O7 -0.01653 -0.08661 -0.04711
O8 0.06427 0.09824 0.10163
O9 0.00132 -0.10221 0.03855
O10 -0.04974 -0.05655 -0.06664
O11 0.06735 0.06424 0.09259
O12 0.00447 -0.05838 0.03272
O13 -0.04744 -0.08567 -0.03211
O14 0.01673 0.08222 0.00658
O15 0.00489 0.05600 -0.03816
O16 -0.02994 -0.05943 -0.04125
O17 0.02136 0.05368 0.02419
O18 0.04660 0.15830 -0.05082
O19 -0.03676 -0.04992 -0.01957
O20 0.00889 0.07013 -0.01185
O21 0.02796 0.13887 -0.08530
O22 -0.04214 -0.05384 0.02472
O23 0.03014 0.02946 -0.01622
O24 -0.00085 0.10913 -0.03091
O25 -0.03980 -0.04993 0.01015
O26 0.06896 0.05663 -0.01974
O27 -0.01753 -0.01813 -0.03944
Rb1 -0.02429 -0.00353 0.01159
Rb2 0.00378 -0.00121 0.00010
Rb3 -0.00470 0.00380 -0.02217
Ag1 0.01369 -0.00695 -0.00047
Ag2 0.00835 -0.02092 -0.01064
Sb1 -0.01474 0.06823 0.04471
Sb2 0.01318 -0.06540 -0.05699
Sb3 -0.03722 -0.04934 0.03063
Sb4 0.02193 -0.01766 -0.09843
Sb5 0.00270 -0.03338 0.05588
Sb6 0.00135 -0.02335 -0.00067
Sb7 0.03357 0.02462 0.01846
Sb8 -0.01475 0.03702 0.01770
Sb9 -0.04409 -0.02545 0.03515
Tl1 -0.02071 0.00514 -0.02677
Tl2 0.00226 0.02202 0.03898

strain xz +2%
stress -0.2326 -0.4603 -0.2738 -0.2241 1.6599 0.1371
ε∞ 3.813988 3.988929 3.882559 0.084775 -0.171296 0.035261
Li1 -0.02023 0.02353 0.02804
Li2 0.02959 -0.04092 -0.03844
O1 0.04888 0.02286 0.12781
O2 -0.07222 -0.02756 -0.15395
O3 -0.00369 0.03358 -0.02043
O4 0.02623 0.03538 0.13457
O5 -0.06394 -0.02888 -0.14748
O6 0.00307 0.00575 0.00983
O7 0.02035 0.00252 0.16213
O8 -0.04045 -0.02404 -0.15489
O9 0.05351 -0.00410 0.00590
O10 0.05063 0.02811 0.15842
O11 -0.03419 -0.05220 -0.18014
O12 -0.02485 -0.02077 0.01285
O13 0.06960 0.03357 0.14000
O14 -0.02881 -0.00355 -0.14073
O15 0.02577 0.00155 0.01516
O16 0.08093 0.02101 0.13409
O17 -0.04796 -0.01604 -0.11239
O18 -0.00276 -0.02604 -0.01318
O19 0.08145 0.00707 0.09608
O20 -0.08246 -0.00310 -0.09470
O21 -0.00611 -0.01877 -0.01480
O22 0.08172 0.01565 0.09617
O23 -0.06918 -0.01326 -0.10435
O24 -0.04491 -0.00560 0.03056
O25 0.05630 0.01096 0.10866
O26 -0.09160 -0.03083 -0.11557
O27 -0.00479 0.00870 0.01630
Rb1 0.01557 0.02328 0.02175
Rb2 0.00818 -0.00576 0.01235
Rb3 -0.03306 -0.00096 -0.00028
Ag1 0.00233 0.00130 -0.01131
Ag2 0.00679 -0.00872 -0.02188
Sb1 0.01932 -0.02279 -0.02129
Sb2 0.03089 -0.01059 0.01363
Sb3 -0.06639 0.04561 0.02642
Sb4 0.02767 -0.01121 0.00408
Sb5 0.01780 0.01324 -0.04568
Sb6 0.02946 0.00752 0.00983
Sb7 0.00392 -0.02574 -0.01857
Sb8 -0.03667 -0.00356 0.00694
Sb9 0.00896 0.03585 0.01251
Tl1 -0.02518 0.00441 -0.00208
Tl2 0.00049 0.02353 0.02806

strain xz -2%
stress 0.1818 0.3774 0.2256 0.1965 -1.6666 -0.1329
ε∞ 3.873078 4.045478 3.944950 0.080938 -0.209717 0.044934
Li1 0.02348 -0.02657 -0.02464
Li2 -0.02908 0.04359 0.03680
O1 -0.05858 -0.02066 -0.13499
O2 0.07920 0.02686 0.15977
O3 0.00471 -0.03199 0.02305
O4 -0.03642 -0.03611 -0.13991
O5 0.07258 0.02924 0.15189
O6 -0.00337 -0.00460 -0.01417
O7 -0.02985 -0.00173 -0.16524
O8 0.05213 0.02396 0.15849
O9 -0.05218 0.00682 -0.00659
O10 -0.06455 -0.02807 -0.16178
O11 0.04923 0.05248 0.18437
O12 0.02444 0.02027 -0.01429
O13 -0.07826 -0.03127 -0.14515
O14 0.03841 0.00051 0.14745
O15 -0.02670 -0.00145 -0.01388
O16 -0.08546 -0.01966 -0.14014
O17 0.05312 0.01230 0.11937
O18 0.00135 0.02551 0.01428
O19 -0.08465 -0.00369 -0.10251
O20 0.08539 0.00048 0.10107
O21 0.00417 0.01683 0.01531
O22 -0.08764 -0.01235 -0.10444
O23 0.07572 0.00902 0.11002
O24 0.04165 0.00434 -0.03028
O25 -0.06563 -0.00704 -0.11608
O26 0.10215 0.02870 0.12321
O27 0.00401 -0.01368 -0.01307
Rb1 -0.01612 -0.02453 -0.02151
Rb2 -0.00853 0.00490 -0.01331
Rb3 0.03483 0.00004 0.00086
Ag1 -0.00238 -0.00160 0.01005
Ag2 -0.00596 0.00769 0.02010
Sb1 -0.02032 0.02563 0.01922
Sb2 -0.03392 0.01113 -0.01586
Sb3 0.06254 -0.04284 -0.02185
Sb4 -0.02173 0.00762 -0.00698
Sb5 -0.01570 -0.01335 0.04417
Sb6 -0.02531 -0.00733 -0.00951
Sb7 -0.00350 0.02673 0.02003
Sb8 0.03324 0.00451 -0.00335
Sb9 -0.00958 -0.03382 -0.01467
Tl1 0.02596 -0.00452 0.00281
Tl2 -0.00290 -0.02232 -0.02814

strain xy +2%
stress -0.1908 0.5503 -0.3681 -0.6195 0.1583 2.3564
ε∞ 3.831134 4.016752 3.901763 0.075428 -0.194075 0.056584
Li1 -0.01223 0.05870 0.04123
Li2 -0.00787 -0.07237 -0.04872
O1 -0.12464 0.11990 0.03091
O2 0.16840 -0.19280 0.00833
O3 0.08083 0.08218 0.02694
O4 -0.11757 0.12652 0.01407
O5 0.08815 -0.14211 -0.00399
O6 0.08326 0.07806 -0.00068
O7 -0.12566 0.14498 -0.02978
O8 0.08490 -0.12773 -0.01465
O9 0.13753 0.09816 -0.01377
O10 -0.10410 0.13998 0.00366
O11 0.13244 -0.14885 -0.04012
O12 0.07746 0.04483 -0.01725
O13 -0.14010 0.17960 -0.01797
O14 0.11589 -0.18755 0.01231
O15 -0.10281 -0.08647 -0.00221
O16 -0.13657 0.17777 -0.02921
O17 0.17139 -0.12827 -0.00982
O18 -0.10765 -0.08197 -0.01362
O19 -0.19838 0.18496 -0.00922
O20 0.14685 -0.14516 0.01949
O21 -0.11026 -0.08592 -0.01535
O22 -0.14717 0.17252 0.00306
O23 0.17952 -0.16407 0.02300
O24 -0.10532 -0.05440 0.00211
O25 -0.17121 0.13213 0.01404
O26 0.14455 -0.15118 0.00098
O27 0.00258 -0.00469 -0.00611
Rb1 0.00733 -0.00777 0.01533
Rb2 0.01869 -0.01190 -0.00044
Rb3 -0.00212 0.00694 -0.00731
Ag1 0.02028 0.00394 0.01054
Ag2 0.01598 -0.00591 -0.00339
Sb1 -0.01363 -0.01343 -0.04595
Sb2 0.04859 -0.01131 -0.00039
Sb3 -0.03520 -0.04040 0.06133
Sb4 0.01078 0.08057 0.01375
Sb5 0.05298 0.11785 0.05557
Sb6 -0.02047 -0.04712 0.01682
Sb7 0.03845 -0.03681 -0.01826
Sb8 -0.01003 -0.03070 -0.03618
Sb9 -0.04611 0.02095 -0.02120
Tl1 0.01055 -0.00287 -0.01663
Tl2 0.00170 0.01123 0.04875

strain xy -2%
stress 0.0099 -0.7621 0.2918 0.6300 -0.1128 -2.3459
ε∞ 3.851243 4.013191 3.920702 0.091130 -0.186413 0.022056
Li1 0.00990 -0.05716 -0.03655
Li2 0.01188 0.07085 0.04440
O1 0.11106 -0.10980 -0.02742
O2 -0.15236 0.18313 -0.01003
O3 -0.10259 -0.09605 -0.02681
O4 0.10418 -0.11858 -0.01179
O5 -0.07471 0.13309 0.00230
O6 -0.10446 -0.09323 -0.00335
O7 0.10957 -0.13456 0.03482
O8 -0.07418 0.12014 0.01158
O9 -0.15673 -0.11774 0.01337
O10 0.09136 -0.13326 0.00024
O11 -0.11729 0.14239 0.03666
O12 -0.09535 -0.05937 0.01978
O13 0.12514 -0.17035 0.02189
O14 -0.09610 0.17755 -0.01594
O15 0.11671 0.10107 0.00081
O16 0.11839 -0.16585 0.02882
O17 -0.15201 0.11289 0.00524
O18 0.12714 0.09825 0.01318
O19 0.17733 -0.16584 0.00902
O20 -0.13045 0.12981 -0.02038
O21 0.13074 0.10364 0.01364
O22 0.12916 -0.15710 -0.00220
O23 -0.16155 0.14687 -0.02499
O24 0.12115 0.07111 -0.00054
O25 0.15332 -0.11729 -0.00954
O26 -0.12615 0.13984 -0.00133
O27 0.00506 0.00902 0.00932
Rb1 -0.00748 0.00530 -0.01575
Rb2 -0.01746 0.01202 0.00167
Rb3 0.00396 -0.00486 0.00864
Ag1 -0.02366 -0.00522 -0.01219
Ag2 -0.01676 0.00573 0.00241
Sb1 0.01589 0.01709 0.04108
Sb2 -0.04635 0.01110 -0.00387
Sb3 0.03740 0.03665 -0.06104
Sb4 -0.01493 -0.07794 -0.01132
Sb5 -0.06762 -0.12469 -0.05164
Sb6 0.02562 0.05104 -0.01556
Sb7 -0.03457 0.03442 0.01842
Sb8 0.01109 0.02890 0.03857
Sb9 0.04795 -0.02444 0.01373
Tl1 -0.00684 0.00373 0.02045
Tl2 -0.00444 -0.01232 -0.04784
```

For the strain xx, ε∞ xx has the slope (3.858394 − 3.822980)/0.02 = 1.7707. The slope of the inverse is −ε∞⁻¹ (slope) ε∞⁻¹. Here and for the indices, ε∞ is the unstrained one of the permittivity's run, from a mesh of 4×4×3, whose xx, yy, zz, yz, xz and xy are 3.8372, 4.0108, 3.9078, 0.0833, -0.1899, 0.0395. With the light's pairs xx, yy, zz, yz, xz and xy as rows and the strains as columns, and averaged over the symmetry, p with the atoms held is:

```
-0.115  -0.084  -0.167  -0.070   0.094   0.037
-0.099  -0.278  -0.175  -0.083   0.088  -0.005
-0.067  -0.074  -0.202  -0.076   0.097   0.032
 0.020   0.001   0.007  -0.044  -0.009   0.022
 0.042   0.041   0.044  -0.009  -0.055   0.017
-0.022  -0.060  -0.021   0.024   0.015  -0.056
```

The strain's forces shift the atoms by the inverse of the force constants times those forces, and the Raman tensors turn the shifts into a further change of ε∞, 4π/V times their product. That adds:

```
 0.204   0.114   0.138   0.023   0.048   0.019
 0.127   0.110   0.153  -0.022   0.039  -0.024
 0.112   0.115   0.141  -0.018   0.028  -0.019
 0.019  -0.013  -0.025   0.018   0.001   0.027
 0.014   0.011   0.018   0.005   0.001   0.003
 0.024  -0.012  -0.008   0.023   0.005   0.019
```

So the whole tensor is:

```
 0.088   0.030  -0.029  -0.047   0.142   0.056
 0.028  -0.167  -0.022  -0.105   0.127  -0.030
 0.045   0.041  -0.061  -0.094   0.125   0.013
 0.038  -0.012  -0.018  -0.026  -0.008   0.048
 0.056   0.052   0.063  -0.004  -0.054   0.020
 0.002  -0.072  -0.029   0.047   0.019  -0.037
```

The strain yy was repeated from a mesh of 5×5×4, which returned these values of ε∞ for its two senses:

```
3.854616 4.060759 3.923921 0.083629 -0.197867 0.049746
3.827844 3.970965 3.899965 0.082610 -0.183376 0.030291
```

Its largest entry is p₂₂ = -0.167. The tests of the frequencies move the ions' part by up to 0.0007, and the Raman tensors' error by up to 0.0034. That repeat moves its column by up to 0.0009. In quadrature, and rounded up, that is ±0.004. The cutoff and the size of the strains weren't tested.

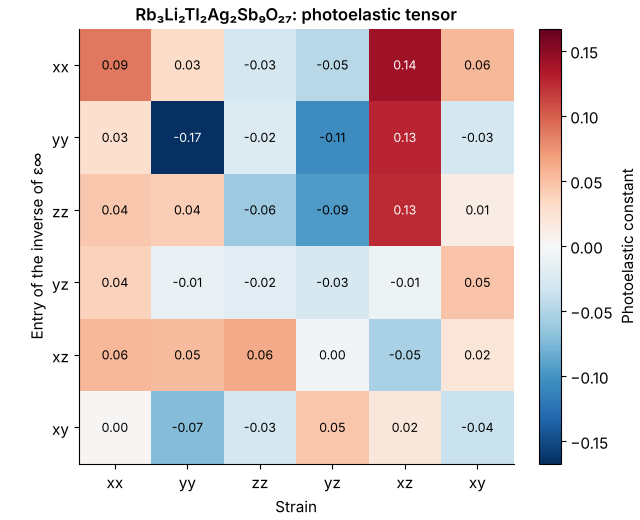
The photoelastic constants of ordering F1-1 (P1), with the atoms free: the change of each entry of the inverse of ε∞ for each strain.

The same stresses and forces give the elastic constants in GPa, with the atoms free:

```
112.2   71.6   77.1   -6.3  -16.8   20.7
 71.6  202.0   71.7   -1.9  -15.1   32.4
 77.1   71.7  138.0   29.9  -53.8  -24.6
 -6.3   -1.9   29.9   80.0  -19.0  -38.5
-16.8  -15.1  -53.8  -19.0   60.1    6.9
 20.7   32.4  -24.6  -38.5    6.9   58.4
```

Their inverse gives the strains for a pressure of 1 GPa as -0.4379, -0.1673, -0.6938, 0.0886, -0.7697, 0.1049%. Through p, ε∞ then changes by 0.01877, 0.01263 and 0.01287 along x, y and z, and over 2n that is 0.00479, 0.00315 and 0.00325 in the index for each GPa.

Sound bends light in proportion to n⁶p²/ρv³. The density ρ is 6299 kg/m³, and the speed v of a compression along each axis, taken as √(C/ρ) with that axis's own constant, is 4221, 5662 and 4681 m/s. With the light's polarisation as rows and the sound's direction as columns, the figures in 10⁻¹⁵ s³/kg are:

```
0.93  0.04  0.08
0.11  1.58  0.05
0.25  0.09  0.34
```

That leaves out the coupling to shear waves along an axis of low symmetry.

The error bars are numerical, and rounded up. They leave out the functional's own error, which is usually the larger, and all effects of temperature.

These are this log's own runs. The modes and the unstrained crystal's tensors are from those of the earlier logs, whose wall times name their builds.

```
Our DFT code, r²SCAN+rVV10, the stress and forces of a strained cell: 45 atoms (P1 at rest), 5×5×4 k-points, 500 eV, 33 s (median of 12 runs) on one NVIDIA H100 GPU
Our DFT code, r²SCAN, ε∞ of a strained cell: 45 atoms (P1 at rest), 4×4×3 k-points, 500 eV, 4.5 min (median of 12 runs) on one NVIDIA H100 GPU; the unmoved cell's ε∞ took 12 s, but in a newer build
Our DFT code, r²SCAN, ε∞ of a strained cell, from a finer mesh: 45 atoms (P1 at rest), 5×5×4 k-points, 500 eV, 9.1 min (median of 2 runs) on one NVIDIA H100 GPU
```
